# Growing a film: the amorphous limit and substrates: K3RbV8Ag3AuO24, polymorph F1

The nominal charges in K3RbV8Ag3AuO24 are K +1, Rb +1, V +5, Ag +1, Au +1 and O -2.

Five copies of S1, of 120 atoms each, were melted in the learned potential at 2500 K, which is superheated and no melting point, and held there for 8 ps. Each liquid was relaxed as it stood, and also cooled from 1875 to 500 K at 43 K/ps and then relaxed.

To melt it, the crystal was expanded and heated in steps. The slowest element's mean square displacement in each step, as the median of the five, and then in each held liquid over its second half:
```
1200 K  0.58 Å²
1600 K  1.40 Å²
2000 K  3.16 Å²
2500 K  4.89 Å²
in the liquids: 10.9 10.3 9.1 7.9 6.1 Å²
```

Energies in meV/atom at 0 K. Strongest Bragg peak (S1 has 0.54; above 0.5 not counted as a glass). Share of the nominal anions bonded to another one.
```
melt  quench   E - E(S1)  V/V(S1)  Bragg peak  paired anions
   1  at once      +69.3     1.16        0.15           0.00
   2  at once      +76.2     1.10        0.17           0.00
   3  at once      +72.8     1.11        0.14           0.00
   4  at once      +59.0     1.11        0.14           0.00
   5  at once      +84.7     1.15        0.20           0.00
   1  cooled       +58.8     1.14        0.13           0.00
   2  cooled       +52.0     1.16        0.14           0.00
   3  cooled       +61.0     1.19        0.13           0.00
   4  cooled       +50.3     1.12        0.12           0.00
   5  cooled       +54.8     1.10        0.12           0.00
at once: 5 glasses, lowest +59.0, mean +72.4, standard deviation 9.4
cooled: 5 glasses, lowest +50.3, mean +55.4, standard deviation 4.5
```

The samples are small and were cooled in picoseconds, so a real amorphous film would lie lower, and the limit is an upper bound. The standard deviation is between melts, and leaves out the error of the potential. Only lattices were compared, with nothing calculated of the interface or of reactions at it. Matches in large cells often arise by chance.

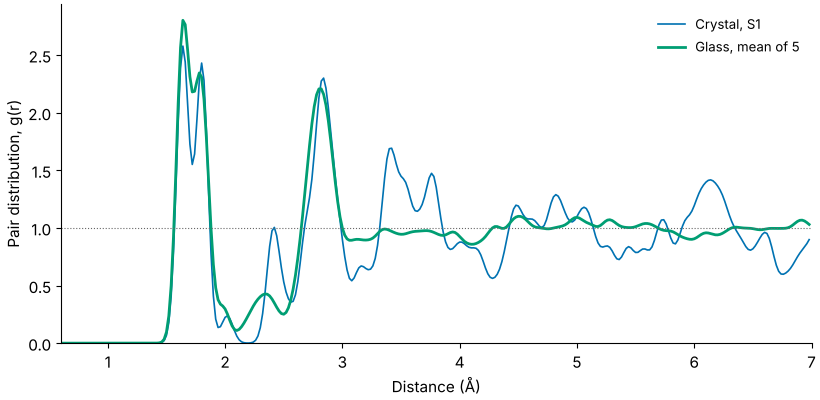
The pair distribution of all atoms in S1 and in the cooled glasses, broadened by 0.05 Å.

Each close polymorph's matches follow. Planes are indexed in the conventional cell on the first line, and a positive strain stretches the film.

```
F1: C2, a b c 10.691 9.851 11.504, angles 90.0 101.4 90.0, from DFT, at this ordering's positions with shared sites taken as one
substrate  face        film plane  cells, film:substrate  area (Å²)  film's strains (%)
KTaO3      (1 1 1)     (1 0 0)                       1:4      109.9  -0.99 -2.10
Pt         (1 1 1)     (1 1 1)                      1:16      106.9  +2.19 +0.70
ZnO        (0 0 0 1)   (1 0 0)                      1:12      108.5  -1.61 -2.71
MgAl2O4    (1 1 1)     (1 0 0)                       1:4      112.6  +0.26 -0.87
Au         (1 1 1)     (1 0 0)                      1:16      116.6  +2.03 +0.88
substrates that match: 5 of 29
```

```
S159: Cm, a b c 14.969 10.940 9.761, angles 90.0 130.7 90.0, from DFT
substrate  face        film plane  cells, film:substrate  area (Å²)  film's strains (%)
CaF2       (1 1 0)     (0 0 1)                       1:4       82.9  +2.27 -1.05
Si         (1 1 0)     (0 0 1)                       1:4       83.5  +2.69 -0.65
GaP        (1 1 0)     (0 0 1)                       1:4       83.7  +2.77 -0.57
KTaO3      (1 1 1)     (0 1 0)                       1:4      109.9  -0.08 -0.74
ZnO        (0 0 0 1)   (0 1 0)                      1:12      108.5  -0.70 -1.37
Pt         (1 1 1)     (1 0 0)                      1:16      106.9  +1.57 -1.41
substrates that match: 9 of 29, the first 6 shown
```

```
S751: P1, a b c 9.174 9.320 9.360, angles 108.3 104.3 115.5, from DFT
substrate  face        film plane  cells, film:substrate  area (Å²)  film's strains (%)
CaF2       (1 1 0)     (1 0 0)                       1:4       82.9  +1.15 -1.11
Si         (1 1 0)     (1 0 0)                       1:4       83.5  +1.56 -0.72
GaP        (1 1 0)     (1 0 0)                       1:4       83.7  +1.65 -0.63
SrTiO3     (1 1 0)     (1 0 0)                       1:4       85.9  +2.99 +0.68
substrates that match: 4 of 29
```

```
S34: P1, a b c 7.157 8.300 11.043, angles 71.4 84.0 77.0, from DFT
substrate  face        film plane  cells, film:substrate  area (Å²)  film's strains (%)
LiF        (0 0 1)     (0 0 1)                      2:15      118.6  +2.95 -0.46
substrates that match: 1 of 29
```

```
S731: P1, a b c 9.141 9.294 9.395, angles 108.2 104.3 115.5, from DFT
substrate  face        film plane  cells, film:substrate  area (Å²)  film's strains (%)
CaF2       (1 1 0)     (1 0 0)                       1:4       82.9  +1.29 -1.38
Si         (1 1 0)     (1 0 0)                       1:4       83.5  +1.69 -0.98
GaP        (1 1 0)     (1 0 0)                       1:4       83.7  +1.78 -0.90
substrates that match: 3 of 29
```

```
S43: P1, a b c 7.162 8.291 11.251, angles 70.2 77.8 77.8, from DFT
substrate  face        film plane  cells, film:substrate  area (Å²)  film's strains (%)
MgF2       (1 1 0)     (0 1 0)                       1:4       78.8  +1.51 -1.49
TiO2       (1 1 0)     (0 1 0)                       1:4       76.5  -0.38 -2.49
SiC        (0 0 0 1)   (1 0 1)                      1:12       98.2  +2.60 -1.93
LiF        (0 0 1)     (0 0 1)                      2:15      118.6  +2.28 -0.08
substrates that match: 4 of 29
```

```
S36: P1, a b c 7.191 8.363 11.236, angles 70.6 80.8 77.7, from DFT
substrate  face        film plane  cells, film:substrate  area (Å²)  film's strains (%)
MgF2       (1 1 0)     (0 1 0)                       1:4       78.8  +0.61 -1.86
Pt         (1 1 1)     (0 1 0)                      1:12       80.2  +2.57 -1.97
AlN        (0 0 0 1)   (1 0 1)                      1:12      100.0  +0.60 -2.13
ZnO        (0 0 0 1)   (1 0 0)                      1:10       90.4  +2.40 -0.41
SiC        (0 0 0 1)   (1 0 1)                      1:12       98.2  -0.29 -2.99
LiF        (0 0 1)     (0 0 1)                      2:15      118.6  +1.55 -0.59
substrates that match: 6 of 29
```

```
F2: P1, a b c 6.921 6.930 14.475, angles 91.6 96.1 116.9, from DFT, at this ordering's positions with shared sites taken as one
substrate  face        film plane  cells, film:substrate  area (Å²)  film's strains (%)
Pt         (1 1 1)     (1 -1 0)                     1:16      106.9  +2.11 +0.71
substrates that match: 1 of 29
```

```
F3: P1, a b c 6.906 6.948 14.389, angles 93.4 93.7 117.1, from DFT, at this ordering's positions with shared sites taken as one
substrates that match: 0 of 29
```

```
S722: P1, a b c 8.985 9.227 9.429, angles 109.1 114.5 102.5, from DFT
substrate  face        film plane  cells, film:substrate  area (Å²)  film's strains (%)
CaF2       (1 1 0)     (1 0 0)                       1:4       82.9  +1.61 -0.80
Si         (1 1 0)     (1 0 0)                       1:4       83.5  +2.02 -0.40
GaP        (1 1 0)     (1 0 0)                       1:4       83.7  +2.10 -0.32
MgO        (0 0 1)     (0 1 -1)                      1:9       78.9  -0.97 -2.23
substrates that match: 4 of 29
```

```
F2-5: P1, a b c 6.924 6.940 14.792, angles 95.4 95.7 116.6, from DFT
substrate  face        film plane  cells, film:substrate  area (Å²)  film's strains (%)
Pt         (1 1 1)     (1 -1 0)                     1:16      106.9  +2.74 -1.74
substrates that match: 1 of 29
```

```
S46: P1, a b c 7.253 7.643 11.121, angles 87.9 89.4 90.0, from DFT
substrate  face        film plane  cells, film:substrate  area (Å²)  film's strains (%)
SrTiO3     (1 1 0)     (1 0 0)                       1:4       85.9  +2.93 -1.74
Au         (1 1 1)     (0 0 1)                      2:15      109.3  +0.01 -1.37
CaF2       (1 1 1)     (1 0 1)                       1:8      101.5  +1.83 -1.25
Si         (1 1 1)     (1 0 1)                       1:8      102.3  +2.24 -0.86
GaP        (1 1 1)     (1 0 1)                       1:8      102.5  +2.33 -0.77
Cu         (1 1 1)     (1 0 1)                      1:18       98.8  +0.48 -2.56
substrates that match: 10 of 29, the first 6 shown
```

Those substrates' conventional cells, in Å, as relaxed in r²SCAN+rVV10:
```
KTaO3    Pm-3m     3.982 3.982 3.982
Pt       Fm-3m     3.929 3.929 3.929
ZnO      P6_3mc    3.231 3.231 5.201
MgAl2O4  Fd-3m     8.064 8.064 8.064
Au       Fm-3m     4.103 4.103 4.103
CaF2     Fm-3m     5.413 5.413 5.413
Si       Fd-3m     5.434 5.434 5.434
GaP      F-43m     5.439 5.439 5.439
SrTiO3   Pm-3m     3.897 3.897 3.897
LiF      Fm-3m     3.977 3.977 3.977
MgF2     P4_2/mnm  4.595 4.595 3.030
TiO2     P4_2/mnm  4.583 4.583 2.951
SiC      P6_3mc    3.074 3.074 10.063
AlN      P6_3mc    3.101 3.101 4.969
MgO      Fm-3m     4.187 4.187 4.187
Cu       Fm-3m     3.561 3.561 3.561
```
